# The gap against temperature: Sr5Ge2Cl2, polymorph S1

The nominal charges in Sr5Ge2Cl2 are Sr +2, Ge -4 and Cl -1.

## The gap against temperature of Sr5Ge2Cl2 in polymorph S1

Structure: S3 (P21/c), 36 atoms

Atoms move even at 0 K, and that moves the band edges. The shift is found here by freezing the motion. In a supercell every phonon is given its root mean square amplitude at a temperature, with a random sign, and DFT gives the levels of that one arrangement. Each pattern of signs is calculated forward and reversed, which cancels every term that is odd in the displacements, and several patterns show how much is left of the cross terms between modes. The same signs serve at every temperature. Freezing the atoms is sound between levels that lie far more than a phonon's energy apart, and is rough for closer ones.

The levels are from VASP with r²SCAN+rVV10 at a cutoff of 500 eV. The density is summed at the one wave vector (¼, ¼, ¼) of the supercell, which can split degenerate levels a little, and the wave vectors of the band edges are added with no weight. The weighted point alone sets the Fermi level, so the occupations that VASP prints at the others mean nothing, and the edges are found by counting bands. Only differences from the same supercell at rest are used. A single edge's shift is measured from the cell's mean electrostatic potential, and only the gap's is free of that reference.

### The supercells and their phonons

A displaced supercell samples only the phonons whose waves fit it, so it should be wide in every direction. Among the multiples of the cell of its size, the roundest was taken, and a smaller one to show how much the size matters.

| Supercell | Atoms | Rows, in the cell's vectors | Lengths (Å) | Volume (Å³) |
| --- | --- | --- | --- | --- |
| Main | 72 | −1 −1 0; −1 1 0; 0 0 −1 | 11.82, 11.82, 16.22 | 2229 |
| Small | 36 | 1 0 0; 0 1 0; 0 0 1 | 7.56, 9.08, 16.22 | 1114 |

The phonons come from PET-MAD, a potential learned from r²SCAN, which is the one meant here unless another is named, by displacements of 0.02 Å at DFT's lattice. Its atoms were first relaxed, and moved by at most 0.040 Å. The modes are then laid on DFT's own positions. All of that took 79 s of wall time on 16 virtual x86-64 CPUs (AMD EPYC), loading included. The main supercell has 213 modes besides the translations, all real. Their frequencies in THz are:

```
0.71 0.79 0.83 0.85 0.95 0.99 1.02 1.31 1.44 1.45 1.49 1.58 1.60 1.64 1.67 1.69
1.69 1.71 1.73 1.73 1.75 1.76 1.78 1.89 1.89 1.91 1.92 1.93 2.00 2.01 2.04 2.07
2.08 2.09 2.10 2.11 2.12 2.14 2.15 2.22 2.25 2.25 2.26 2.28 2.31 2.33 2.33 2.35
2.36 2.38 2.39 2.40 2.42 2.43 2.44 2.46 2.48 2.54 2.55 2.56 2.56 2.62 2.63 2.63
2.67 2.68 2.68 2.72 2.74 2.75 2.76 2.77 2.77 2.78 2.79 2.82 2.87 2.88 2.90 2.91
2.93 2.94 3.06 3.06 3.07 3.07 3.08 3.08 3.11 3.11 3.12 3.12 3.12 3.13 3.16 3.17
3.19 3.19 3.19 3.25 3.29 3.29 3.31 3.34 3.35 3.35 3.35 3.36 3.36 3.45 3.48 3.50
3.53 3.53 3.54 3.56 3.56 3.56 3.56 3.58 3.59 3.61 3.72 3.73 3.73 3.74 3.76 3.81
3.82 3.83 3.84 3.85 3.85 3.86 3.87 3.89 3.91 3.92 3.94 3.94 3.95 3.97 3.97 4.00
4.02 4.06 4.07 4.07 4.07 4.12 4.14 4.17 4.19 4.21 4.21 4.22 4.30 4.41 4.42 4.42
4.44 4.44 4.45 4.46 4.46 4.48 4.49 4.50 4.51 4.52 4.59 4.60 4.60 4.60 4.63 4.64
4.64 4.66 4.66 4.67 4.75 4.78 4.79 4.92 4.94 4.95 4.96 4.98 4.99 5.00 5.05 5.08
5.11 5.13 5.15 5.17 5.17 5.17 5.18 5.23 5.50 5.50 5.52 5.54 5.67 5.78 5.79 5.79
5.83 5.84 5.88 5.89 5.95
```

A mode of angular frequency ω has the mean square amplitude σ² = (ħ/2ω) coth(ħω/2kT), in coordinates weighted by the square root of the mass. Summed over the modes, that gives each element's root mean square displacement along one axis, in pm:

| T (K) | Cl | Ge | Sr |
| --- | --- | --- | --- |
| 0 | 6.2 | 4.6 | 4.8 |
| 75 | 7.2 | 5.7 | 6.6 |
| 150 | 9.1 | 7.4 | 8.8 |
| 300 | 12.4 | 10.2 | 12.3 |
| 600 | 17.4 | 14.4 | 17.3 |

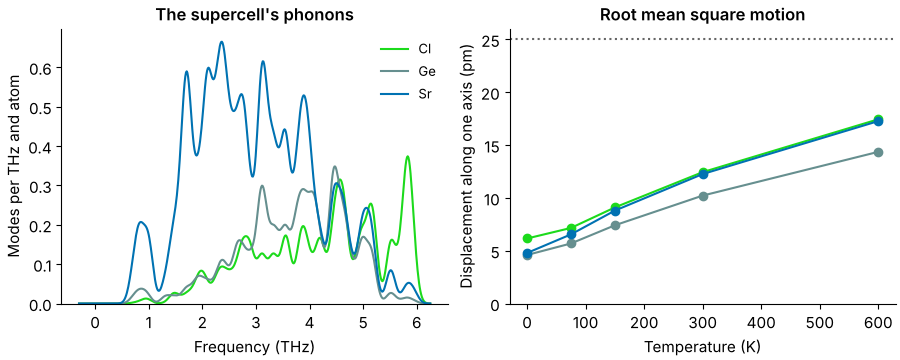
The phonons from which the supercell of 72 atoms is displaced, divided among the elements by their shares of each mode's kinetic energy (left), and each element's harmonic motion (right). Temperatures at which any element passes the dotted line aren't used.

Harmonic motion is taken as a guide only up to 25 pm, and the supercells are displaced as at 0, 300 and 600 K.

### The main supercell, of 72 atoms

At rest its 736 electrons fill 368 bands. VASP's settings, its cycles and its levels round the gap were:

```
ENCUT = 500
EDIFF = 2.16e-05
NBANDS = 433
ISMEAR = 0
SIGMA = 0.02
METAGGA = R2SCAN
LUSE_VDW = True
BPARAM = 11.95
CPARAM = 0.0093
ISYM = -1
```

```
       N       E                     dE             d eps       ncg     rms          rms(c)
DAV:   1    -0.119044908942E+04   -0.11904E+04   -0.25112E+01  1935   0.147E+01    0.761E+01
DAV:   2    -0.119006164495E+04    0.38744E+00   -0.22706E+00  2505   0.491E+00    0.482E+01
DAV:   3    -0.119005985877E+04    0.17862E-02   -0.14449E+00  2070   0.323E+00    0.134E+01
DAV:   4    -0.119001329007E+04    0.46569E-01   -0.52394E-01  2460   0.233E+00    0.902E+00
DAV:   5    -0.119001528992E+04   -0.19999E-02   -0.36930E-02  2505   0.553E-01    0.924E-01
DAV:   6    -0.119001491355E+04    0.37637E-03   -0.29516E-03  2685   0.120E-01    0.672E-01
DAV:   7    -0.119001478281E+04    0.13074E-03   -0.15675E-03  2400   0.860E-02    0.227E-01
DAV:   8    -0.119001480933E+04   -0.26523E-04   -0.19406E-04  2025   0.424E-02    0.139E-01
DAV:   9    -0.119001481296E+04   -0.36319E-05   -0.38063E-05  1245   0.253E-02    0.153E-01
DAV:  10    -0.119001480429E+04    0.86741E-05   -0.17601E-05  1140   0.239E-02    0.161E-02
DAV:  11    -0.119001480484E+04   -0.54906E-06   -0.78697E-06  1140   0.173E-02    0.467E-03
DAV:  12    -0.119001480420E+04    0.64018E-06   -0.34095E-06  1080   0.112E-02
   1 F= -.11900148E+04 E0= -.11900148E+04  d E =-.263946E-45
```

```
 k-point     2 :       0.0000    0.0000    0.0000
  band No.  band energies     occupation
    363       3.7862      2.00000
    364       3.9156      2.00000
    365       3.9156      2.00000
    366       3.9854      2.00000
    367       4.0170      2.00000
    368       4.2373      0.00000
    369       4.6413      0.00000
    370       4.9090      0.00000
    371       5.0292      0.00000
    372       5.3579      0.00000
    373       5.3579      0.00000
    374       5.3793      0.00000
```

In the supercell's zone the valence edge lies at Γ, and the conduction edge at Γ. The gap at rest is 4.6413 − 4.2373 = 0.4040 eV, the energy is −1190.0148 eV, and the root mean square force 0.033 eV/Å.

Vibrations mix levels that are closer than a phonon's energy, which here reaches 25 meV. So each edge is followed as the mean of a group of levels, cut off at the widest spacing that starts within 35 meV of the edge and ends beyond 35 meV. That is one level for the valence edge, at 4.2373 eV, and one level for the conduction edge, at 4.6413 eV. Their separation at rest is 0.4040 eV, and its change is taken as the gap's shift.

#### Main supercell at 0 K

Pattern 1, forward: 12 cycles, energy −1189.2457 eV, root mean square force 0.180 eV/Å.

```
 k-point     2 :       0.0000    0.0000    0.0000
  band No.  band energies     occupation
    363       3.7876      2.00000
    364       3.8804      2.00000
    365       3.9177      2.00000
    366       3.9840      2.00000
    367       4.0374      1.90853
    368       4.2108      0.00000
    369       4.6262      0.00000
    370       4.8967      0.00000
    371       5.0216      0.00000
    372       5.3252      0.00000
    373       5.3340      0.00000
    374       5.3696      0.00000
```

Pattern 1, reversed: 12 cycles, energy −1189.2522 eV, root mean square force 0.178 eV/Å.

```
 k-point     2 :       0.0000    0.0000    0.0000
  band No.  band energies     occupation
    363       3.8194      2.00000
    364       3.9229      2.00000
    365       3.9260      2.00000
    366       4.0049      2.00000
    367       4.0240      2.00000
    368       4.2662      0.00000
    369       4.6279      0.00000
    370       4.8941      0.00000
    371       5.0154      0.00000
    372       5.2980      0.00000
    373       5.3477      0.00000
    374       5.3557      0.00000
```

Pattern 2, forward: 12 cycles, energy −1189.2394 eV, root mean square force 0.181 eV/Å.

```
 k-point     2 :       0.0000    0.0000    0.0000
  band No.  band energies     occupation
    363       3.7866      2.00000
    364       3.9056      2.00000
    365       3.9134      2.00000
    366       3.9731      2.00000
    367       4.0170      1.99636
    368       4.2264      0.00000
    369       4.6397      0.00000
    370       4.9341      0.00000
    371       5.0236      0.00000
    372       5.3174      0.00000
    373       5.3303      0.00000
    374       5.3733      0.00000
```

Pattern 2, reversed: 12 cycles, energy −1189.2152 eV, root mean square force 0.185 eV/Å.

```
 k-point     2 :       0.0000    0.0000    0.0000
  band No.  band energies     occupation
    363       3.7991      2.00000
    364       3.9223      2.00000
    365       3.9287      2.00000
    366       3.9960      2.00000
    367       4.0173      2.00000
    368       4.2494      0.00000
    369       4.5963      0.00000
    370       4.8809      0.00000
    371       5.0223      0.00000
    372       5.2656      0.00000
    373       5.3210      0.00000
    374       5.3552      0.00000
```

Pattern 3, forward: 12 cycles, energy −1189.2463 eV, root mean square force 0.181 eV/Å.

```
 k-point     2 :       0.0000    0.0000    0.0000
  band No.  band energies     occupation
    363       3.7810      2.00000
    364       3.8903      2.00000
    365       3.9288      2.00000
    366       3.9782      2.00000
    367       3.9995      2.00000
    368       4.2233      0.00000
    369       4.6564      0.00000
    370       4.9171      0.00000
    371       5.0420      0.00000
    372       5.3274      0.00000
    373       5.3647      0.00000
    374       5.3691      0.00000
```

Pattern 3, reversed: 12 cycles, energy −1189.2306 eV, root mean square force 0.177 eV/Å.

```
 k-point     2 :       0.0000    0.0000    0.0000
  band No.  band energies     occupation
    363       3.7921      2.00000
    364       3.9140      2.00000
    365       3.9353      2.00000
    366       3.9909      2.00000
    367       4.0378      2.00000
    368       4.2493      0.00002
    369       4.5995      0.00000
    370       4.8642      0.00000
    371       5.0300      0.00000
    372       5.2674      0.00000
    373       5.3123      0.00000
    374       5.3462      0.00000
```

| Pattern | Separation, forward (eV) | Reversed (eV) | Their mean (eV) | Less that at rest (meV) | Valence edge's shift (meV) | Conduction edge's shift (meV) |
| --- | --- | --- | --- | --- | --- | --- |
| 1 | 0.4154 | 0.3617 | 0.3885 | −15.4 | +1.2 | −14.2 |
| 2 | 0.4133 | 0.3469 | 0.3801 | −23.9 | +0.6 | −23.3 |
| 3 | 0.4331 | 0.3502 | 0.3916 | −12.4 | −1.0 | −13.3 |

The mean shift of the gap is −17.2 meV, with a standard error of 3.5 meV over the 3 patterns.

#### Main supercell at 300 K

Pattern 1, forward: 12 cycles, energy −1187.0724 eV, root mean square force 0.330 eV/Å.

```
 k-point     2 :       0.0000    0.0000    0.0000
  band No.  band energies     occupation
    363       3.8033      2.00000
    364       3.8456      2.00000
    365       3.9111      2.00000
    366       4.0048      2.00000
    367       4.0542      2.00000
    368       4.1789      0.13726
    369       4.5855      0.00000
    370       4.8744      0.00000
    371       5.0112      0.00000
    372       5.2475      0.00000
    373       5.2863      0.00000
    374       5.3305      0.00000
```

Pattern 1, reversed: 12 cycles, energy −1186.9856 eV, root mean square force 0.340 eV/Å.

```
 k-point     2 :       0.0000    0.0000    0.0000
  band No.  band energies     occupation
    363       3.8420      2.00000
    364       3.9232      2.00000
    365       3.9554      2.00000
    366       3.9886      2.00000
    367       4.0564      2.00000
    368       4.2850      0.00000
    369       4.5831      0.00000
    370       4.8602      0.00000
    371       4.9994      0.00000
    372       5.2191      0.00000
    373       5.2917      0.00000
    374       5.3033      0.00000
```

Pattern 2, forward: 12 cycles, energy −1186.9579 eV, root mean square force 0.337 eV/Å.

```
 k-point     2 :       0.0000    0.0000    0.0000
  band No.  band energies     occupation
    363       3.7975      2.00000
    364       3.8909      2.00000
    365       3.9113      2.00000
    366       3.9650      2.00000
    367       4.0135      2.00000
    368       4.2176      0.00000
    369       4.6055      0.00000
    370       4.9305      0.00000
    371       5.0275      0.00000
    372       5.2414      0.00000
    373       5.2586      0.00000
    374       5.3309      0.00000
```

Pattern 2, reversed: 12 cycles, energy −1186.8526 eV, root mean square force 0.351 eV/Å.

```
 k-point     2 :       0.0000    0.0000    0.0000
  band No.  band energies     occupation
    363       3.8181      2.00000
    364       3.9294      2.00000
    365       3.9395      2.00000
    366       3.9977      2.00000
    367       4.0038      2.00000
    368       4.2520      0.00000
    369       4.4877      0.00000
    370       4.8622      0.00000
    371       4.9879      0.00000
    372       5.1366      0.00000
    373       5.2563      0.00000
    374       5.3296      0.00000
```

Pattern 3, forward: 12 cycles, energy −1186.9759 eV, root mean square force 0.342 eV/Å.

```
 k-point     2 :       0.0000    0.0000    0.0000
  band No.  band energies     occupation
    363       3.7607      2.00000
    364       3.8649      2.00000
    365       3.9462      2.00000
    366       3.9765      2.00000
    367       3.9767      2.00000
    368       4.2057      0.00000
    369       4.6423      0.00000
    370       4.8895      0.00000
    371       5.0735      0.00000
    372       5.2501      0.00000
    373       5.2955      0.00000
    374       5.3358      0.00000
```

Pattern 3, reversed: 12 cycles, energy −1186.9865 eV, root mean square force 0.331 eV/Å.

```
 k-point     2 :       0.0000    0.0000    0.0000
  band No.  band energies     occupation
    363       3.8331      2.00000
    364       3.9051      2.00000
    365       3.9464      2.00000
    366       3.9808      2.00000
    367       4.0464      2.00000
    368       4.2423      0.00005
    369       4.5411      0.00000
    370       4.8284      0.00000
    371       5.0332      0.00000
    372       5.1447      0.00000
    373       5.2427      0.00000
    374       5.2884      0.00000
```

| Pattern | Separation, forward (eV) | Reversed (eV) | Their mean (eV) | Less that at rest (meV) | Valence edge's shift (meV) | Conduction edge's shift (meV) |
| --- | --- | --- | --- | --- | --- | --- |
| 1 | 0.4066 | 0.2981 | 0.3523 | −51.6 | −5.4 | −57.0 |
| 2 | 0.3879 | 0.2357 | 0.3118 | −92.2 | −2.5 | −94.7 |
| 3 | 0.4366 | 0.2988 | 0.3677 | −36.3 | −13.3 | −49.6 |

The mean shift of the gap is −60.0 meV, with a standard error of 16.7 meV over the 3 patterns.

#### Main supercell at 600 K

Pattern 1, forward: 12 cycles, energy −1184.1559 eV, root mean square force 0.483 eV/Å.

```
 k-point     2 :       0.0000    0.0000    0.0000
  band No.  band energies     occupation
    363       3.8002      2.00000
    364       3.8522      2.00000
    365       3.9058      2.00000
    366       4.0219      2.00000
    367       4.0701      1.99942
    368       4.1587      0.00475
    369       4.5402      0.00000
    370       4.8402      0.00000
    371       4.9864      0.00000
    372       5.1762      0.00000
    373       5.2287      0.00000
    374       5.2873      0.00000
```

Pattern 1, reversed: 12 cycles, energy −1183.9141 eV, root mean square force 0.511 eV/Å.

```
 k-point     2 :       0.0000    0.0000    0.0000
  band No.  band energies     occupation
    363       3.8465      2.00000
    364       3.9240      2.00000
    365       3.9856      2.00000
    366       4.0074      2.00000
    367       4.0751      2.00000
    368       4.3024      0.00537
    369       4.5166      0.00000
    370       4.8177      0.00000
    371       4.9721      0.00000
    372       5.1567      0.00000
    373       5.2193      0.00000
    374       5.2422      0.00000
```

Pattern 2, forward: 12 cycles, energy −1183.8915 eV, root mean square force 0.498 eV/Å.

```
 k-point     2 :       0.0000    0.0000    0.0000
  band No.  band energies     occupation
    363       3.8106      2.00000
    364       3.8842      2.00000
    365       3.9041      2.00000
    366       3.9689      2.00000
    367       4.0226      2.00000
    368       4.2239      0.00000
    369       4.5594      0.00000
    370       4.9100      0.00000
    371       5.0103      0.00000
    372       5.1617      0.00000
    373       5.1927      0.00000
    374       5.2736      0.00000
```

Pattern 2, reversed: 12 cycles, energy −1183.6594 eV, root mean square force 0.522 eV/Å.

```
 k-point     2 :       0.0000    0.0000    0.0000
  band No.  band energies     occupation
    363       3.8356      2.00000
    364       3.9338      2.00000
    365       3.9485      2.00000
    366       3.9915      2.00000
    367       4.0020      2.00000
    368       4.2527      0.36795
    369       4.3905      0.00000
    370       4.8440      0.00000
    371       4.8862      0.00000
    372       5.0891      0.00000
    373       5.1936      0.00000
    374       5.2860      0.00000
```

Pattern 3, forward: 12 cycles, energy −1183.8960 eV, root mean square force 0.511 eV/Å.

```
 k-point     2 :       0.0000    0.0000    0.0000
  band No.  band energies     occupation
    363       3.7732      2.00000
    364       3.8439      2.00000
    365       3.9435      2.00000
    366       3.9640      2.00000
    367       3.9870      2.00000
    368       4.1893      0.00000
    369       4.6156      0.00000
    370       4.8481      0.00000
    371       5.0784      0.00000
    372       5.1680      0.00000
    373       5.2326      0.00000
    374       5.3018      0.00000
```

Pattern 3, reversed: 12 cycles, energy −1183.9670 eV, root mean square force 0.489 eV/Å.

```
 k-point     2 :       0.0000    0.0000    0.0000
  band No.  band energies     occupation
    363       3.8690      2.00000
    364       3.8967      2.00000
    365       3.9431      2.00000
    366       3.9801      2.00000
    367       4.0591      2.00000
    368       4.2322      0.00000
    369       4.4841      0.00000
    370       4.7961      0.00000
    371       5.0146      0.00000
    372       5.0432      0.00000
    373       5.1679      0.00000
    374       5.2384      0.00000
```

| Pattern | Separation, forward (eV) | Reversed (eV) | Their mean (eV) | Less that at rest (meV) | Valence edge's shift (meV) | Conduction edge's shift (meV) |
| --- | --- | --- | --- | --- | --- | --- |
| 1 | 0.3815 | 0.2142 | 0.2979 | −106.1 | −6.8 | −112.9 |
| 2 | 0.3355 | 0.1378 | 0.2367 | −167.3 | +1.0 | −166.4 |
| 3 | 0.4263 | 0.2519 | 0.3391 | −64.9 | −26.6 | −91.5 |

The mean shift of the gap is −112.8 meV, with a standard error of 29.8 meV over the 3 patterns.

### The small supercell, of 36 atoms

At rest its 368 electrons fill 184 bands. VASP's settings, its cycles and its levels round the gap were:

```
ENCUT = 500
EDIFF = 1.08e-05
NBANDS = 217
ISMEAR = 0
SIGMA = 0.02
METAGGA = R2SCAN
LUSE_VDW = True
BPARAM = 11.95
CPARAM = 0.0093
ISYM = -1
```

```
       N       E                     dE             d eps       ncg     rms          rms(c)
DAV:   1    -0.595170472520E+03   -0.59517E+03   -0.12432E+01   984   0.145E+01    0.563E+01
DAV:   2    -0.594988620023E+03    0.18185E+00   -0.10672E+00  1184   0.476E+00    0.357E+01
DAV:   3    -0.594991958407E+03   -0.33384E-02   -0.67403E-01  1064   0.317E+00    0.102E+01
DAV:   4    -0.594967935302E+03    0.24023E-01   -0.23138E-01  1240   0.216E+00    0.588E+00
DAV:   5    -0.594969493695E+03   -0.15584E-02   -0.16001E-02  1328   0.476E-01    0.918E-01
DAV:   6    -0.594969310296E+03    0.18340E-03   -0.10498E-03  1344   0.102E-01    0.234E-01
DAV:   7    -0.594969206706E+03    0.10359E-03   -0.49762E-04  1112   0.681E-02    0.591E-01
DAV:   8    -0.594969210776E+03   -0.40706E-05   -0.25362E-04  1184   0.661E-02    0.169E-01
DAV:   9    -0.594969208451E+03    0.23258E-05   -0.12405E-05   624   0.170E-02    0.912E-02
DAV:  10    -0.594969205416E+03    0.30350E-05   -0.89812E-06   584   0.210E-02    0.137E-02
DAV:  11    -0.594969205183E+03    0.23251E-06   -0.32016E-06   560   0.149E-02    0.381E-03
DAV:  12    -0.594969205155E+03    0.27801E-07   -0.13984E-06   560   0.730E-03
   1 F= -.59496921E+03 E0= -.59496921E+03  d E =-.274013E-33
```

```
 k-point     2 :       0.0000    0.0000    0.0000
  band No.  band energies     occupation
    179       3.6109      2.00000
    180       3.7548      2.00000
    181       3.7891      2.00000
    182       3.9877      2.00000
    183       4.0205      2.00000
    184       4.2400      0.00000
    185       4.6411      0.00000
    186       4.9090      0.00000
    187       5.0293      0.00000
    188       5.3807      0.00000
    189       5.4493      0.00000
    190       5.4610      0.00000
```

In the supercell's zone the valence edge lies at Γ, and the conduction edge at Γ. The gap at rest is 4.6411 − 4.2400 = 0.4011 eV, the energy is −594.9692 eV, and the root mean square force 0.040 eV/Å.

Vibrations mix levels that are closer than a phonon's energy, which here reaches 25 meV. So each edge is followed as the mean of a group of levels, cut off at the widest spacing that starts within 35 meV of the edge and ends beyond 35 meV. That is one level for the valence edge, at 4.2400 eV, and one level for the conduction edge, at 4.6411 eV. Their separation at rest is 0.4011 eV, and its change is taken as the gap's shift.

#### Small supercell at 300 K

Pattern 1, forward: 12 cycles, energy −593.5278 eV, root mean square force 0.336 eV/Å.

```
 k-point     2 :       0.0000    0.0000    0.0000
  band No.  band energies     occupation
    179       3.6580      2.00000
    180       3.7769      2.00000
    181       3.8393      2.00000
    182       4.0557      1.99995
    183       4.0870      1.93262
    184       4.2617      0.00000
    185       4.5847      0.00000
    186       4.9110      0.00000
    187       5.0489      0.00000
    188       5.3299      0.00000
    189       5.4097      0.00000
    190       5.4976      0.00000
```

Pattern 1, reversed: 12 cycles, energy −593.3567 eV, root mean square force 0.340 eV/Å.

```
 k-point     2 :       0.0000    0.0000    0.0000
  band No.  band energies     occupation
    179       3.5510      2.00000
    180       3.6612      2.00000
    181       3.7633      2.00000
    182       3.9224      2.00000
    183       3.9684      2.00000
    184       4.1717      0.00000
    185       4.6116      0.00000
    186       4.9048      0.00000
    187       5.0473      0.00000
    188       5.3202      0.00000
    189       5.4147      0.00000
    190       5.4639      0.00000
```

Pattern 2, forward: 12 cycles, energy −593.5000 eV, root mean square force 0.323 eV/Å.

```
 k-point     2 :       0.0000    0.0000    0.0000
  band No.  band energies     occupation
    179       3.6027      2.00000
    180       3.7924      2.00000
    181       3.8082      2.00000
    182       3.9781      2.00000
    183       4.0550      2.00000
    184       4.2428      0.00442
    185       4.6652      0.00000
    186       4.8943      0.00000
    187       5.0264      0.00000
    188       5.3032      0.00000
    189       5.3674      0.00000
    190       5.4093      0.00000
```

Pattern 2, reversed: 12 cycles, energy −593.4991 eV, root mean square force 0.327 eV/Å.

```
 k-point     2 :       0.0000    0.0000    0.0000
  band No.  band energies     occupation
    179       3.6147      2.00000
    180       3.7413      2.00000
    181       3.7929      2.00000
    182       3.9536      2.00000
    183       3.9928      2.00000
    184       4.1964      0.06533
    185       4.5273      0.00000
    186       4.8683      0.00000
    187       5.0696      0.00000
    188       5.3886      0.00000
    189       5.3898      0.00000
    190       5.5061      0.00000
```

| Pattern | Separation, forward (eV) | Reversed (eV) | Their mean (eV) | Less that at rest (meV) | Valence edge's shift (meV) | Conduction edge's shift (meV) |
| --- | --- | --- | --- | --- | --- | --- |
| 1 | 0.3230 | 0.4399 | 0.3814 | −19.6 | −23.3 | −42.9 |
| 2 | 0.4224 | 0.3309 | 0.3767 | −24.4 | −20.4 | −44.9 |

The mean shift of the gap is −22.0 meV, with a standard error of 2.4 meV over the 2 patterns.

### Wider groups of levels

Displacements also make the edge's levels repel those a little further out. That narrows the gap in the real crystal too, but a supercell holds only a few of those levels, and one that happens to lie close can push far too hard. In a flat band the outermost level is also just that of the site which the displacements favour most. The mean of a wider group, cut off at the widest spacing between 0.15 and 0.35 eV from the edge, has none of these effects among its own levels, real or not, though it keeps those with deeper ones, and may take in other bands that move differently. Its difference from the edge's own shift is counted as an error. In the main supercell the wide groups have 1 and 1 of the valence and conduction levels, whose means lie 0.4040 eV apart at rest. In the small supercell the wide groups have 1 and 1 of the valence and conduction levels, whose means lie 0.4011 eV apart at rest.

| Supercell | T (K) | Pattern | Separation, forward (eV) | Reversed (eV) | Their mean less that at rest (meV) |
| --- | --- | --- | --- | --- | --- |
| Main | 0 | 1 | 0.4154 | 0.3617 | −15.4 |
| Main | 0 | 2 | 0.4133 | 0.3469 | −23.9 |
| Main | 0 | 3 | 0.4331 | 0.3502 | −12.4 |
| Main | 300 | 1 | 0.4066 | 0.2981 | −51.6 |
| Main | 300 | 2 | 0.3879 | 0.2357 | −92.2 |
| Main | 300 | 3 | 0.4366 | 0.2988 | −36.3 |
| Main | 600 | 1 | 0.3815 | 0.2142 | −106.1 |
| Main | 600 | 2 | 0.3355 | 0.1378 | −167.3 |
| Main | 600 | 3 | 0.4263 | 0.2519 | −64.9 |
| Small | 300 | 1 | 0.3230 | 0.4399 | −19.6 |
| Small | 300 | 2 | 0.4224 | 0.3309 | −24.4 |

### The amplitudes against DFT's forces

The displaced supercells also test the amplitudes. DFT's forces F do the work W = −F·u against the displacements u, which for harmonic motion is twice the energy E above rest. So 2E − W/2 is the quadratic part of DFT's energy, which should equal the potential's harmonic energy, and W/2 − E is the quartic part.

| T (K) | Pattern | Potential's harmonic energy (eV) | E, mean of the pair (eV) | W, mean of the pair (eV) | Quadratic part (eV) | Quartic part (eV) |
| --- | --- | --- | --- | --- | --- | --- |
| 0 | 1 | 0.750 | 0.766 | 1.540 | 0.762 | 0.004 |
| 0 | 2 | 0.750 | 0.788 | 1.584 | 0.783 | 0.004 |
| 0 | 3 | 0.750 | 0.776 | 1.560 | 0.773 | 0.004 |
| 300 | 1 | 2.830 | 2.986 | 6.104 | 2.920 | 0.066 |
| 300 | 2 | 2.830 | 3.110 | 6.366 | 3.036 | 0.074 |
| 300 | 3 | 2.830 | 3.034 | 6.209 | 2.963 | 0.071 |
| 600 | 1 | 5.545 | 5.980 | 12.468 | 5.726 | 0.254 |
| 600 | 2 | 5.545 | 6.239 | 13.054 | 5.952 | 0.288 |
| 600 | 3 | 5.545 | 6.083 | 12.729 | 5.802 | 0.281 |

The mean work over twice the potential's mean harmonic energy is r = 1.040 at 0 K, r = 1.100 at 300 K and r = 1.150 at 600 K. A ratio above 1, from either part, means that DFT's own amplitudes would be smaller. Their squares, and with them the shift, go as 1/√r at 0 K and nearer to 1/r when warm.

### Polar waves longer than the supercell

A periodic supercell holds no wave longer than itself, and so misses the long-range field of those longitudinal optical phonons, which binds a free electron and a free hole. That part is added by Fröhlich's model, to lowest order, over a sphere of wave vectors with the volume of the supercell's zone. Its radius is q = (6π²/2229)^(1/3) = 0.2984 Å⁻¹. A phonon of energy ħω and strength s moves an edge of mass m into the gap by s (e²k/π) [(n + 1) arctan(q/k) + (n/2) ln|(q − k)/(q + k)|], where k = √(2mω/ħ), n is its Bose occupation and e² = 14.400 eV Å. The second term, for absorption, works against the first, so this part need not grow on warming. Its singularity at q = k is rounded off over a tenth of k.

The phonons and strengths are the poles of the inverse of the direction-averaged permittivity, from this structure's Born charges, modes at Γ and electronic permittivity, ε∞ = 10.149. Those three are taken from the calculation of the permittivity and Born charges, by perturbation theory and finite displacements. The strengths add up to 0.0489, which is 1/ε∞ less the inverse of the static permittivity. The bands' curvatures are second differences of VASP's r²SCAN levels in the relaxed structure, at each edge and 0.05 Å⁻¹ to either side of it:

| Inverse mass (1/mₑ) | Along x | Along y | Along z |
| --- | --- | --- | --- |
| Holes | 5.564 | 0.987 | 1.228 |
| Electrons | 5.396 | 4.987 | 2.100 |

The masses are the inverses of these. The formula is averaged over 400 directions d, along each of which the inverse mass is the sum of d²/m over x, y and z.

| Phonon (meV) | Strength s | Hole at 0 K (meV) | Electron at 0 K (meV) | Hole at 300 K (meV) | Electron at 300 K (meV) | Hole at 600 K (meV) | Electron at 600 K (meV) |
| --- | --- | --- | --- | --- | --- | --- | --- |
| 5.54 | 0.0006 | 0.1 | 0.1 | 0.6 | 0.4 | 1.1 | 0.8 |
| 7.41 | 0.0002 | 0.0 | 0.0 | 0.2 | 0.1 | 0.3 | 0.3 |
| 8.54 | 0.0047 | 1.0 | 0.8 | 3.4 | 2.6 | 6.3 | 4.8 |
| 10.04 | 0.0002 | 0.1 | 0.0 | 0.2 | 0.1 | 0.3 | 0.2 |
| 10.39 | 0.0003 | 0.1 | 0.1 | 0.2 | 0.2 | 0.4 | 0.3 |
| 10.66 | 0.0002 | 0.0 | 0.0 | 0.1 | 0.1 | 0.2 | 0.1 |
| 12.41 | 0.0002 | 0.0 | 0.0 | 0.1 | 0.1 | 0.2 | 0.2 |
| 13.43 | 0.0003 | 0.1 | 0.1 | 0.2 | 0.2 | 0.4 | 0.3 |
| 14.48 | 0.0023 | 0.6 | 0.5 | 1.4 | 1.1 | 2.4 | 1.9 |
| 15.53 | 0.0017 | 0.5 | 0.4 | 1.0 | 0.8 | 1.7 | 1.3 |
| 15.82 | 0.0003 | 0.1 | 0.1 | 0.2 | 0.1 | 0.3 | 0.2 |
| 16.21 | 0.0005 | 0.2 | 0.1 | 0.3 | 0.2 | 0.5 | 0.4 |
| 16.49 | 0.0015 | 0.4 | 0.3 | 0.9 | 0.7 | 1.5 | 1.2 |
| 17.71 | 0.0012 | 0.4 | 0.3 | 0.7 | 0.5 | 1.1 | 0.9 |
| 18.61 | 0.0002 | 0.1 | 0.1 | 0.1 | 0.1 | 0.2 | 0.2 |
| 18.90 | 0.0004 | 0.1 | 0.1 | 0.2 | 0.2 | 0.4 | 0.3 |
| 20.41 | 0.0008 | 0.3 | 0.2 | 0.5 | 0.4 | 0.7 | 0.6 |
| 20.57 | 0.0045 | 1.4 | 1.1 | 2.5 | 1.9 | 4.0 | 3.1 |
| 21.14 | 0.0010 | 0.3 | 0.2 | 0.5 | 0.4 | 0.8 | 0.7 |
| 23.01 | 0.0022 | 0.8 | 0.6 | 1.2 | 0.9 | 1.9 | 1.5 |
| 23.24 | 0.0254 | 8.6 | 6.6 | 13.7 | 10.6 | 21.7 | 17.0 |
| Sum | 0.0489 | 15.2 | 11.6 | 28.1 | 21.7 | 46.4 | 36.2 |

Both edges move into the gap, so its shift is minus their sum. A band isn't parabolic over the whole sphere, so the sum is repeated with every mass halved and doubled, and the larger change is its error bar.

| T (K) | Shift of the gap (meV) | With the masses halved | Doubled | Error bar |
| --- | --- | --- | --- | --- |
| 0 | −26.8 | −19.5 | −36.2 | 9.5 |
| 300 | −49.9 | −36.9 | −65.8 | 16.0 |
| 600 | −82.5 | −61.6 | −107.7 | 25.1 |

Fröhlich's coupling constant, the sum of s e²k/2ħω averaged over directions, is 0.92 for holes and 0.67 for electrons with these masses. The carriers' calculation uses its own bands' thermally averaged masses and one effective phonon, so its constants differ.

### Thermal expansion

The supercells keep the static lattice. In the calculation of compression and biaxial strain, VASP's relaxations under pressure changed this polymorph's gap by dE/d ln V = −2.69 eV. The calculation of thermal expansion and heat capacity works to first order in the phonons' Grüneisen tensors, in the structure search's learned potential, which isn't PET-MAD. It gave the volume's expansion coefficient, in 10⁻⁶/K, as 55.5 at 100 K, 65.0 at 200 K, 67.1 at 300 K, 67.8 at 400 K and 68.4 at 600 K. That is joined by straight lines from zero at 0 K and integrated. This leaves out the expansion by zero-point motion, and takes the cell to swell in the shape in which it shrinks under pressure.

| T (K) | ΔV/V | Shift of the gap (meV) |
| --- | --- | --- |
| 300 | 0.01540 | −2.69 eV × 0.01540 = −41.4 |
| 600 | 0.03577 | −2.69 eV × 0.03577 = −96.0 |

### Error bars and the sum

The sampling error is the standard error over the patterns. The error from the choice of levels is the difference from the wide groups' mean shifts, of −17.2 meV at 0 K, −60.0 meV at 300 K and −112.8 meV at 600 K. The error from the size is the difference between the two supercells' wide groups at 300 K, |−60.0 − (−22.0)| = 38.0 meV, or that difference's standard error of 16.8 meV if it is more. It includes the smaller supercell's sampling noise and its coarser sum over the electrons' wave vectors, and tests no direction in which the two are equally long. At another temperature it is multiplied by the ratio of the wide groups' shifts, capped at 2. The error from the amplitudes is the shift times |1/√r − 1| at 0 K, and times |1/r − 1| above.

| T (K) | Sampling (meV) | Choice of levels (meV) | Supercell's size, by the wider groups (meV) | Amplitudes (meV) | In quadrature (meV) | DFT's restoring work over the harmonic one |
| --- | --- | --- | --- | --- | --- | --- |
| 0 | 3.5 | 0.0 | 10.9 | 0.3 | 11.4 | 1.04 |
| 300 | 16.7 | 0.0 | 38.0 | 5.5 | 41.9 | 1.10 |
| 600 | 29.8 | 0.0 | 71.4 | 14.7 | 78.7 | 1.15 |

The parts add up as follows, and their bars in quadrature.

| T (K) | In the supercell (meV) | By longer polar waves (meV) | By expansion (meV) | In all (meV) |
| --- | --- | --- | --- | --- |
| 0 | −17 ± 11 | −27 ± 9 | 0 | −44 ± 15 |
| 300 | −60 ± 42 | −50 ± 16 | −41 | −151 ± 45 |
| 600 | −113 ± 79 | −83 ± 25 | −96 | −292 ± 83 |

Between 300 and 600 K the slope is (−292 − (−151))/300 = −0.470 meV/K. The patterns' own slopes in the supercell are −0.182, −0.251 and −0.095 meV/K, with a standard error of 0.045. The errors from the levels, the size and the amplitudes change between those temperatures by 0.000, 0.111 and 0.031 meV/K, and all four in quadrature give ±0.124 meV/K.

If one phonon of energy E did it all, the supercell's shift would be A coth(E/2kT). A least-squares fit to the three temperatures gives A = −17.5 meV and E = 16.1 meV, and misses by at most 1.8 meV. Fitted one at a time, the patterns give 15.0, 15.1 and 20.3 meV, a standard error of 1.7. Fitted in the same way, the wider groups of levels give 16.1. The supercell's mean phonon has 14.1 meV.

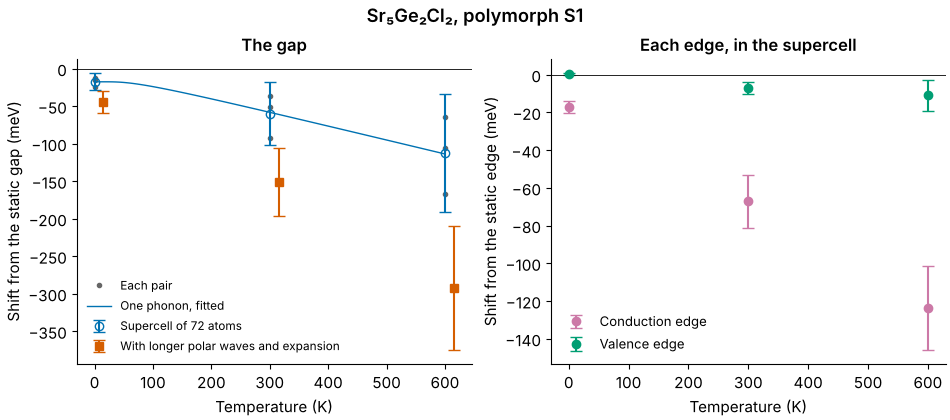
The gap's shift from its value with the atoms at rest, with its error bars (left), and each edge's shift in the main supercell, with its standard error (right). Points of one temperature are set a little apart.

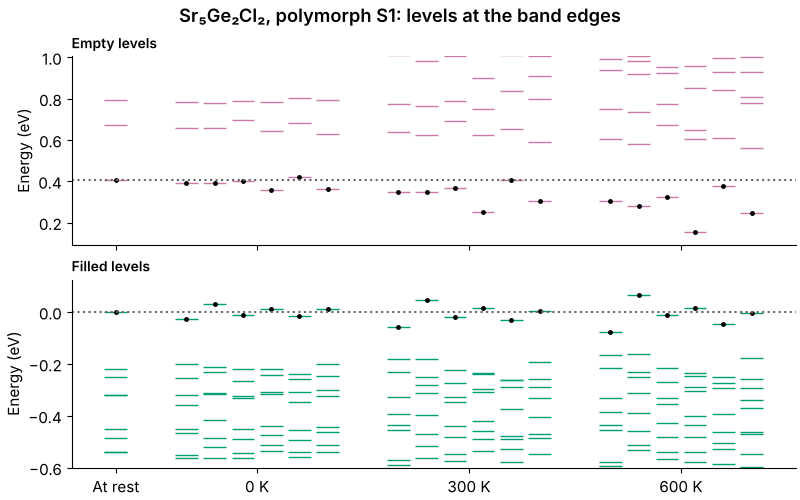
The levels at each band edge's wave vector in the main supercell, at rest and in each displaced arrangement that is used, measured from the highest filled level at rest. Black dots are the means that stand for the edges, and the dotted lines are those at rest.

### Limits

No bar covers the functional's error in the coupling, or the error of the expansion's part. Self-trapping and spin–orbit coupling are left out. Each edge is followed at one wave vector, and another may pass it.

The highest filled and the lowest empty level come within 0.15 eV of each other in 1 of 6 arrangements at 600 K. The least gap among them is 0.14 eV. So that row is beyond what frozen displacements can describe well.

The longer polar waves' part is for a free electron and a free hole, and would be smaller for a bound pair. Its bar is from halving and doubling the masses.

The expansion by zero-point motion is left out.

### Wall time and hardware

Phonons by finite displacements in PET-MAD, supercells of 72 and 36 atoms: 79 s of wall time on 16 virtual x86-64 CPUs (AMD EPYC), loading included
VASP, r²SCAN+rVV10, self-consistent supercell of 72 atoms: 10 min of wall time in one run, on 60 virtual x86-64 CPUs of shared hosts
VASP, r²SCAN+rVV10, self-consistent supercell of 72 atoms: a median of 23 min of wall time each (17 to 58 over 18 runs, to the nearest minute), on 16 virtual x86-64 CPUs of shared hosts
VASP, r²SCAN+rVV10, self-consistent supercell of 36 atoms: a median of 5 min of wall time each (4 to 6 over 5 runs, to the nearest minute), on 16 virtual x86-64 CPUs of shared hosts
